# The electronic properties of each polymorph of Ta5Sb4As5Se8N18

The nominal charges in Ta5Sb4As5Se8N18 are Ta +5, Sb +5, As +5, Se -2 and N -3. A search with a learned interatomic potential found its low states, of which a few were chosen to stand for the rest. The states were relaxed in DFT (VASP 6.6.1, r²SCAN+rVV10, PAW, a cutoff of 600 eV, no spin-orbit coupling and no U), keeping their symmetry. They were picked by the potential's energies, as the lowest states of the close polymorphs and of some unlike ones, with samples of the orderings, so some low states are left out. The relaxations used a coarser k-mesh than the final energies and bands. A structure is given by its space group, its conventional cell in Å and degrees, and one atom of each site, with its Wyckoff position and fractional coordinates. Wave vectors and meshes refer to the primitive cell that was calculated, which isn't always the one printed. An atom's neighbours are those within 1.2 times the distance of its nearest, with each distance scaled by the two atoms' covalent radii, and any within the sum of those radii.

The states, with their space group (at a looser tolerance than in the listed structures), their energy in meV per atom above the lowest in DFT and in the learned potential, their volume in Å³/atom, and their r²SCAN+rVV10 gap in eV:
F1-1 (one ordering of polymorph F1), P1: 0.0, 0.0, 21.90, metal, not fully relaxed
S2 (an ordered state), P1: +3.3, +4.7, 21.90, metal
S3 (an ordered state), P1: +3.6, +5.7, 21.86, metal, not fully relaxed
F2-1 (one ordering of polymorph F2), P1: +3.9, +6.5, 21.81, metal
F3-1 (one ordering of polymorph F3), P1: +4.9, +6.9, 21.85, metal, not fully relaxed
S8 (an ordered state), P1: +5.9, +7.7, 21.95, metal
S7 (an ordered state), P1: +6.3, +7.7, 22.40, metal
S6 (an ordered state), P1: +7.0, +7.2, 21.90, metal, not fully relaxed
S11 (an ordered state), P1: +8.1, +9.3, 22.88, metal, not fully relaxed
S12 (an ordered state), P1: +8.6, +9.8, 23.16, metal
S32 (an ordered state), P1: +11.9, +14.3, 23.33, 0.48 (1.25 in the hybrid)
S41 (an ordered state), P1: +12.9, +15.7, 23.20, 0.13 (0.88 in the hybrid)
F1-SQS (a special quasirandom structure of polymorph F1), P1: +267.5, +269.5, 23.87, metal, not fully relaxed
The hybrid's share of exact exchange is 1/ε∞. For S41 it was taken from another low structure's ε∞. Any other ordering takes its framework's.

The polymorphs in DFT, with the static energy of the lowest state calculated for each, in meV per atom above the lowest of all and then against the competing mixture:
F1: 0.0, +150.2
S2: +3.3, +153.4
S3: +3.6, +153.7
F2: +3.9, +154.0
F3: +4.9, +155.0
S8: +5.9, +156.0
S7: +6.3, +156.5
S6: +7.0, +157.1
S11: +8.1, +158.2
S12: +8.6, +158.7
S32: +11.9, +162.0
S41: +12.9, +163.1
In static DFT Ta5Sb4As5Se8N18 lies 150.2 meV/atom above As2Se3, Sb2Se3, As, N2 and Ta2N3, which are DFT's lowest mixture of the solids that the potential put in a mixture at any temperature. With the potential's free energies shifted by DFT, the lowest polymorph with DFT and its free energy above the products in meV per atom are F1 at +151.5 at 100 K, F1 at +171.8 at 300 K, F1 at +184.6 at 450 K, S3 at +196.2 at 600 K and S3 at +222.2 at 900 K. On that basis, at 100, 300, 450 and 600 K Ta5Sb4As5Se8N18 is unstable, and would split into As, As2Se3, Sb2Se3, Ta2N3 and N2 gas; at 900 K it is unstable, and would split into As, Sb2Se3, Ta2N3, TaSe2 and N2 gas.
The gases considered don't include As4 vapour, so the hot values may put the products too high, and the crystal too stable.

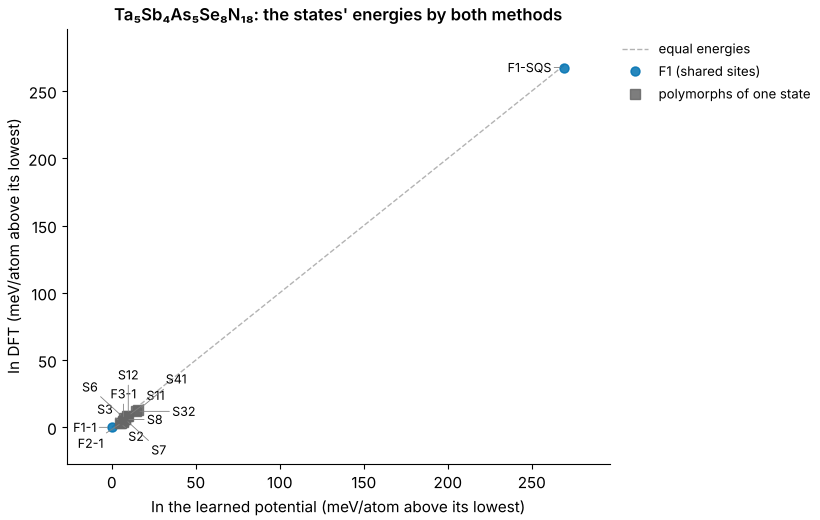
The static energies of the 13 states calculated in r²SCAN+rVV10 against the learned potential's, by polymorph. Both put F1-1 lowest. After a common shift the two differ by 0.8 meV/atom, as a root mean square.

## Each polymorph's properties

The polymorphs' properties are for static structures, with no thermal expansion and no shift of the gap by vibrations.

Polymorph S2, which is taken as one ordered structure:
volume: 21.90 Å³/atom
share that is metallic: 1.00
r²SCAN+rVV10 gap: 0.000 eV
density of states at the Fermi level: 0.057 per eV and atom

Polymorph F3, from its one ordering with a weight in DFT, F3-1:
volume: 21.85 Å³/atom
share that is metallic: 1.00
r²SCAN+rVV10 gap: 0.000 eV
density of states at the Fermi level: 0.093 per eV and atom

Polymorph S8, which is taken as one ordered structure:
volume: 21.95 Å³/atom
share that is metallic: 1.00
r²SCAN+rVV10 gap: 0.000 eV
density of states at the Fermi level: 0.082 per eV and atom

Polymorph S7, which is taken as one ordered structure:
volume: 22.40 Å³/atom
share that is metallic: 1.00
r²SCAN+rVV10 gap: 0.000 eV
density of states at the Fermi level: 0.073 per eV and atom

Polymorph S6, which is taken as one ordered structure:
volume: 21.90 Å³/atom
share that is metallic: 1.00
r²SCAN+rVV10 gap: 0.000 eV
density of states at the Fermi level: 0.093 per eV and atom

Polymorph S11, which is taken as one ordered structure:
volume: 22.88 Å³/atom
share that is metallic: 1.00
r²SCAN+rVV10 gap: 0.000 eV
density of states at the Fermi level: 0.138 per eV and atom

Polymorph S12, which is taken as one ordered structure:
volume: 23.16 Å³/atom
share that is metallic: 1.00
r²SCAN+rVV10 gap: 0.000 eV
density of states at the Fermi level: 0.118 per eV and atom

Polymorph S32, which is taken as one ordered structure:
volume: 23.33 Å³/atom
r²SCAN+rVV10 gap: 0.484 eV
r²SCAN+rVV10 direct gap: 0.649 eV
gap in the hybrid: 1.247 eV
mean inverse hole mass: 1.33 per electron mass
mean inverse electron mass: 0.00 per electron mass
framework's ε∞: 6.22

Polymorph S41, which is taken as one ordered structure:
volume: 23.20 Å³/atom
r²SCAN+rVV10 gap: 0.128 eV
r²SCAN+rVV10 direct gap: 0.245 eV
gap in the hybrid: 0.883 eV
mean inverse hole mass: 1.75 per electron mass
mean inverse electron mass: 0.17 per electron mass

The mean density of states of polymorph F1 at 300 K, per eV and atom, every 0.2 eV from -8 eV, with each ordering's valence top or Fermi level at 0:
0.06 0.05 0.47 0.87 0.95 0.97 0.66 0.22 0.33 0.47 0.73 0.88 0.67 0.29 0.32 0.34 0.32 0.43 0.40 0.37 0.40 0.39 0.40 0.36 0.44 0.46 0.47 0.50 0.51 0.49 0.46 0.42 0.44 0.39 0.36 0.34 0.33 0.20 0.12 0.05 0.08 0.08 0.02 0.10 0.19 0.21 0.33 0.35 0.39 0.40 0.44 0.57 0.55 0.69 0.94 1.03 1.03 1.03 0.92 0.62 0.47 0.44

The mean density of states of polymorph F1 at 900 K, per eV and atom, every 0.2 eV from -8 eV, with each ordering's valence top or Fermi level at 0:
0.06 0.05 0.47 0.87 0.95 0.97 0.66 0.22 0.33 0.47 0.73 0.88 0.67 0.29 0.32 0.34 0.32 0.43 0.40 0.37 0.40 0.39 0.40 0.36 0.44 0.46 0.47 0.50 0.51 0.49 0.46 0.42 0.44 0.39 0.36 0.34 0.33 0.20 0.12 0.05 0.08 0.08 0.02 0.10 0.19 0.21 0.33 0.35 0.39 0.40 0.44 0.57 0.55 0.69 0.94 1.03 1.03 1.03 0.92 0.62 0.47 0.44

The mean density of states of polymorph F2 at 300 K, per eV and atom, every 0.2 eV from -8 eV, with each ordering's valence top or Fermi level at 0:
0.11 0.10 0.44 0.69 0.80 0.85 0.69 0.51 0.25 0.50 0.66 0.64 0.66 0.60 0.28 0.31 0.39 0.38 0.38 0.39 0.43 0.39 0.36 0.39 0.48 0.48 0.43 0.39 0.49 0.53 0.43 0.46 0.46 0.43 0.32 0.45 0.30 0.26 0.16 0.11 0.08 0.09 0.04 0.05 0.12 0.18 0.31 0.37 0.41 0.37 0.37 0.49 0.64 0.72 0.84 0.96 1.03 1.08 0.97 0.69 0.49 0.50

The mean density of states of polymorph F2 at 900 K, per eV and atom, every 0.2 eV from -8 eV, with each ordering's valence top or Fermi level at 0:
0.11 0.10 0.44 0.69 0.80 0.85 0.69 0.51 0.25 0.50 0.66 0.64 0.66 0.60 0.28 0.31 0.39 0.38 0.38 0.39 0.43 0.39 0.36 0.39 0.48 0.48 0.43 0.39 0.49 0.53 0.43 0.46 0.46 0.43 0.32 0.45 0.30 0.26 0.16 0.11 0.08 0.09 0.04 0.05 0.12 0.18 0.31 0.37 0.41 0.37 0.37 0.49 0.64 0.72 0.84 0.96 1.03 1.08 0.97 0.69 0.49 0.50

The mean density of states of polymorph F3 at 300 K, per eV and atom, every 0.2 eV from -8 eV, with each ordering's valence top or Fermi level at 0:
0.11 0.10 0.34 0.72 0.81 0.90 0.70 0.54 0.23 0.43 0.70 0.67 0.68 0.61 0.26 0.35 0.35 0.37 0.41 0.37 0.41 0.41 0.37 0.39 0.43 0.50 0.44 0.42 0.48 0.52 0.47 0.44 0.42 0.44 0.33 0.44 0.35 0.26 0.15 0.10 0.09 0.07 0.05 0.09 0.07 0.17 0.31 0.37 0.35 0.34 0.39 0.49 0.64 0.70 0.83 1.00 1.04 0.99 0.97 0.71 0.50 0.48

The mean density of states of polymorph F3 at 900 K, per eV and atom, every 0.2 eV from -8 eV, with each ordering's valence top or Fermi level at 0:
0.11 0.10 0.34 0.72 0.81 0.90 0.70 0.54 0.23 0.43 0.70 0.67 0.68 0.61 0.26 0.35 0.35 0.37 0.41 0.37 0.41 0.41 0.37 0.39 0.43 0.50 0.44 0.42 0.48 0.52 0.47 0.44 0.42 0.44 0.33 0.44 0.35 0.26 0.15 0.10 0.09 0.07 0.05 0.09 0.07 0.17 0.31 0.37 0.35 0.34 0.39 0.49 0.64 0.70 0.83 1.00 1.04 0.99 0.97 0.71 0.50 0.48

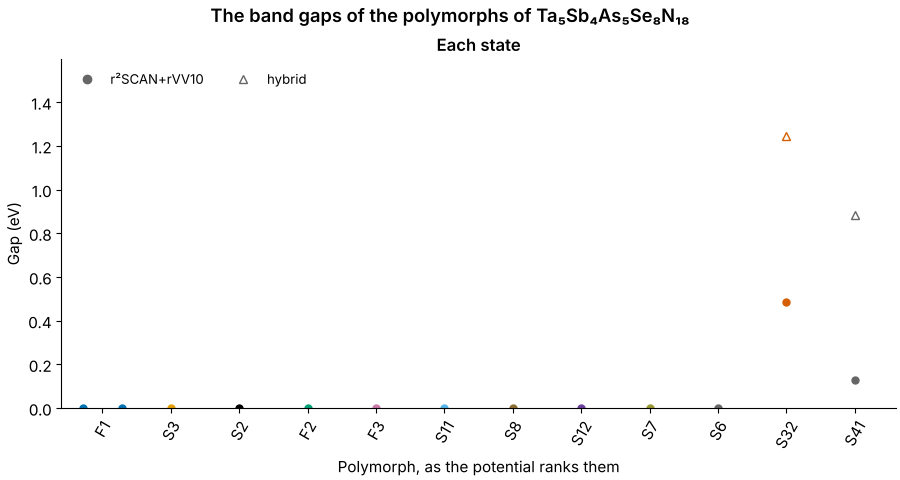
The gaps of each polymorph's states that have DFT, with the hybrid's as triangles (a metal counts as 0); in r²SCAN+rVV10 F1 has 0.00 eV.

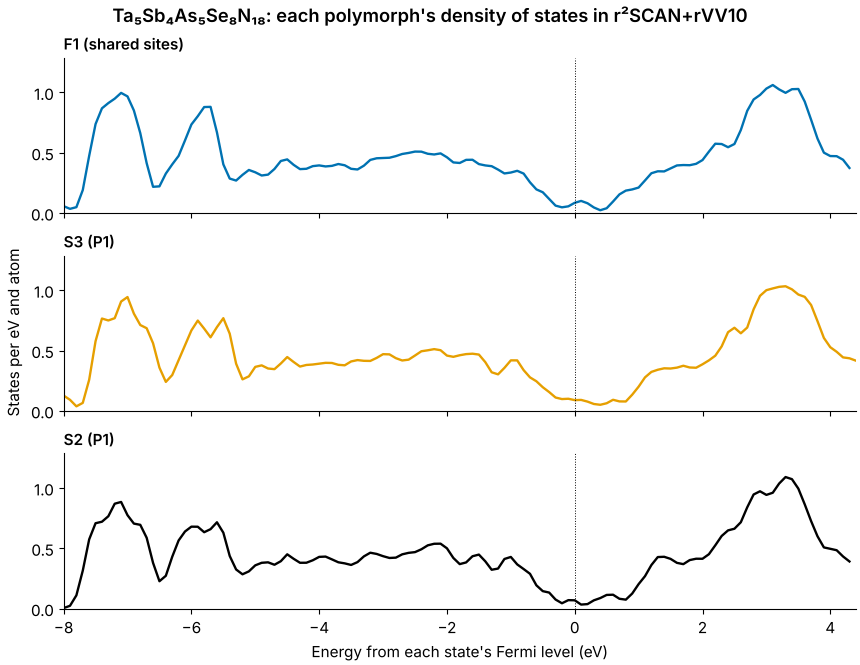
The density of states of F1, S3 and S2, the lowest 3 polymorphs in the potential at 300 K that have DFT. Each state's Fermi level is put at 0, and each is smeared by 0.1 eV.
